# Inelastic neutron scattering: Ti2Si3Se9O, polymorph F1

The nominal charges in Ti2Si3Se9O are Ti +4, Si +4, Se -2 and O -2.

The phonons here are calculated in the learned interatomic potential that was used for the structure search.

A neutron that creates a phonon loses that phonon's energy, so the scattering at each momentum transfer Q maps the spectrum. For one mode of angular frequency ω and eigenvector e, the strength is |Σ b·exp(−Q·U·Q/2)·(Q·e)/√m|²·(n + 1)·ħ/(2ω). Σ runs over the primitive cell's N atoms, b is the natural element's coherent scattering length in pymatgen's table, U the atom's mean square displacement, m its mass and n the mode's occupation. The dynamical matrix is taken at Q with the atoms' positions in its phases, so e already holds the phase factor through which the atoms interfere. S(Q, E) is the sum of the strengths in an energy bin, averaged over the directions of Q, and divided by N and by the bin's width. Modes under 0.1 THz are left out.

Polymorph F1's values are those of ordering F1-1 (Cm, 30 atoms) alone. It stands for 100% of the weight at 300 K, which is its own and that of any other orderings that weren't calculated and are assigned to it. It is periodic, so disorder among the sites isn't included.

## Polymorph F1

The phonons are the learned potential's, from a supercell of 1860 atoms. In each of 40 shells of Q, 0.25 1/Å thick, 100 vectors were drawn at random. The table gives S(Q, E) in thousandths of fm² per meV and atom, averaged over ranges of Q in 1/Å. Empty rows are skipped. Below the optical modes the scattering comes from few of the vectors, and is the least sure. Warming fills the low modes, but its thermal factor also weakens every one-phonon line, so the warm spectrum can lie under the cold one at high energies.

| Energy (meV) | 20 K, Q 0 to 2 | 20 K, Q 2 to 4 | 20 K, Q 4 to 6 | 20 K, Q 6 to 8 | 20 K, Q 8 to 10 | 300 K, Q 2 to 10 |
| --- | --- | --- | --- | --- | --- | --- |
| 0.0 to 2.6 | 1.5 | 18.5 | 38.1 | 107.3 | 99.3 | 398.3 |
| 2.6 to 5.2 | 3.1 | 39.0 | 86.2 | 170.0 | 236.4 | 491.4 |
| 5.2 to 7.8 | 5.6 | 51.6 | 126.4 | 229.5 | 374.1 | 448.9 |
| 7.8 to 10.4 | 6.4 | 50.2 | 119.8 | 217.9 | 363.8 | 336.2 |
| 10.4 to 13.0 | 6.9 | 50.5 | 126.8 | 232.0 | 375.0 | 298.2 |
| 13.0 to 15.6 | 4.4 | 31.3 | 79.0 | 152.6 | 244.0 | 169.6 |
| 15.6 to 18.2 | 4.3 | 29.4 | 76.5 | 141.8 | 222.8 | 143.2 |
| 18.2 to 20.7 | 2.7 | 20.6 | 57.0 | 101.2 | 156.1 | 92.0 |
| 20.7 to 23.3 | 2.1 | 13.8 | 37.8 | 70.5 | 103.9 | 58.0 |
| 23.3 to 25.9 | 0.8 | 5.9 | 15.6 | 29.2 | 43.1 | 22.3 |
| 25.9 to 28.5 | 1.1 | 8.1 | 21.3 | 38.8 | 58.3 | 27.4 |
| 28.5 to 31.1 | 0.9 | 6.3 | 18.5 | 31.2 | 46.2 | 21.3 |
| 31.1 to 33.7 | 1.1 | 7.2 | 19.1 | 33.4 | 49.4 | 21.4 |
| 33.7 to 36.3 | 0.6 | 2.3 | 6.6 | 11.0 | 15.9 | 6.3 |
| 36.3 to 38.9 | 0.6 | 5.6 | 14.9 | 24.3 | 38.2 | 15.7 |
| 38.9 to 41.5 | 0.6 | 3.0 | 8.5 | 13.9 | 21.4 | 8.4 |
| 41.5 to 44.1 | 0.2 | 2.3 | 5.3 | 9.1 | 14.6 | 5.9 |
| 44.1 to 46.7 | 0.2 | 1.0 | 3.3 | 5.3 | 7.8 | 3.3 |
| 46.7 to 49.3 | 0.7 | 3.1 | 10.3 | 17.0 | 26.0 | 10.1 |
| 49.3 to 51.9 | 0.5 | 2.1 | 6.8 | 12.3 | 17.6 | 7.0 |
| 51.9 to 54.5 | 0.5 | 2.0 | 6.7 | 12.0 | 17.2 | 6.8 |
| 54.5 to 57.0 | 0.4 | 1.9 | 6.3 | 11.7 | 16.3 | 6.3 |
| 57.0 to 59.6 | 0.3 | 1.5 | 4.8 | 9.0 | 12.6 | 4.8 |
| 59.6 to 62.2 | 0.2 | 1.0 | 3.1 | 5.4 | 7.7 | 3.0 |
| 62.2 to 64.8 | 0.1 | 0.7 | 2.0 | 3.6 | 4.7 | 1.9 |
| 64.8 to 67.4 | 0.0 | 0.2 | 0.5 | 1.0 | 1.2 | 0.5 |
| 80.4 to 83.0 | 0.1 | 0.5 | 1.2 | 2.3 | 3.3 | 1.1 |
| 83.0 to 85.6 | 0.0 | 0.3 | 0.8 | 1.5 | 2.2 | 0.8 |
| 85.6 to 88.2 | 0.1 | 0.7 | 1.6 | 3.3 | 4.6 | 1.6 |
| 88.2 to 90.8 | 0.1 | 0.4 | 0.7 | 1.4 | 1.9 | 0.7 |
| 124.5 to 127.1 | 0.1 | 0.7 | 1.3 | 3.1 | 4.2 | 1.4 |
| 127.1 to 129.7 | 0.2 | 1.2 | 2.2 | 4.8 | 6.2 | 2.1 |
| 129.7 to 132.2 | 0.0 | 0.4 | 0.7 | 1.7 | 2.0 | 0.7 |
| 132.2 to 134.8 | 0.0 | 0.2 | 0.4 | 0.7 | 1.1 | 0.4 |
| 134.8 to 137.4 | 0.0 | 0.2 | 0.3 | 0.8 | 0.8 | 0.3 |

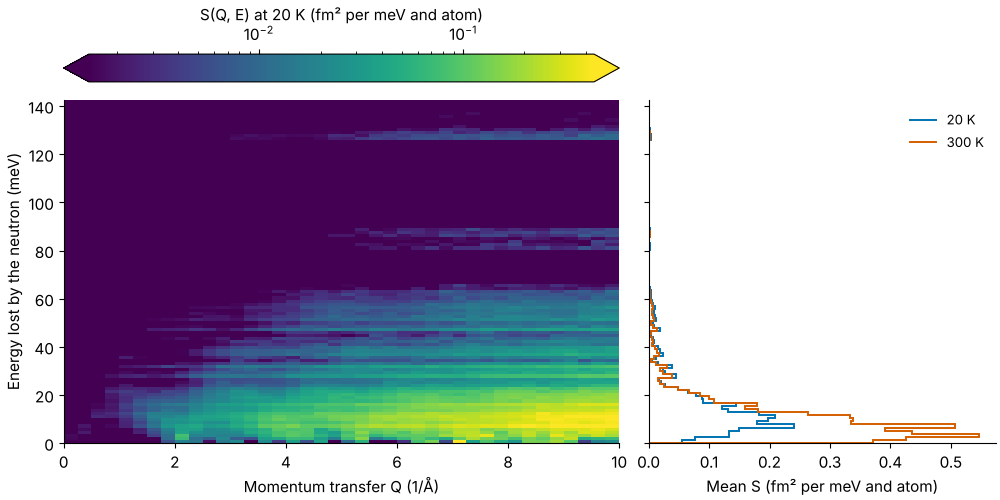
The coherent one-phonon scattering by a powder of F1 at 20 K (left, on a logarithmic scale), and its mean over Q from 2 to 10 1/Å at two temperatures (right). The speckle comes from sampling 100 vectors in each shell of Q.

These are the peaks of the mean spectrum at 20 K. A peak is a bin, 1.30 meV wide, that stands over three combined standard errors above the dip between it and any higher one. The search starts after the first bin that lies wholly above 0.1 THz, and at most the ten highest are listed.

| Energy (meV) | THz | S (fm² per meV and atom) | Standard error of S over ten batches of directions |
| --- | --- | --- | --- |
| 7.1 | 1.72 | 0.2404 | ±0.0047 |
| 11.0 | 2.66 | 0.2096 | ±0.0023 |
| 16.2 | 3.92 | 0.1445 | ±0.0020 |
| 27.9 | 6.74 | 0.0455 | ±0.0008 |
| 31.8 | 7.68 | 0.0389 | ±0.0009 |
| 37.0 | 8.93 | 0.0231 | ±0.0008 |
| 47.3 | 11.44 | 0.0191 | ±0.0005 |
| 51.2 | 12.38 | 0.0130 | ±0.0003 |
| 56.4 | 13.64 | 0.0099 | ±0.0003 |
| 126.4 | 30.57 | 0.0046 | ±0.0002 |

## Limits

The bars cover the sampling alone. Incoherent scattering, absorption, scattering by several phonons and the modes' widths are left out, as is which Q and E an instrument can reach. No separate long-range electric term is added to the phonons, so the splitting of longitudinal from transverse optical modes is missing at Γ and rough near it.
